# The orderings of Mg5Sb4S2O9 on framework F2

The nominal charges in Mg5Sb4S2O9 are Mg +2, Sb +3, S -2 and O -2. This lists ways in which its elements can be arranged on one framework, each relaxed, atoms and cell together. These energies come from a learned interatomic potential, not from DFT, and are for static structures at zero pressure.

Framework F2 was taken from state S4. In its cell of 40 atoms, O and S share sites, which gives 7315 arrangements. With the shared sites taken as alike it has space group P1, and 1 symmetry operations map the cell on itself. 682 distinct ones were relaxed. A lattice cluster expansion proposed most of them, by importance sampling, but every energy is the potential's own. In 289 the atoms left the framework as they relaxed.

The mean cell, in Å and degrees: a 8.168, b 8.426, c 10.851, α 93.7, β 107.8, γ 103.3
Its other atoms, in fractional coordinates:
Mg 0.991 0.498 0.004
Mg 0.782 0.484 0.702
Mg 0.401 0.529 0.611
Mg 0.151 0.415 0.776
Mg 0.568 0.418 0.891
Mg 0.000 0.550 0.478
Mg 0.781 0.545 0.192
Mg 0.410 0.608 0.096
Mg 0.201 0.525 0.287
Mg 0.553 0.426 0.384
Sb 0.695 0.776 0.916
Sb 0.351 0.125 0.585
Sb 0.813 0.129 0.760
Sb 0.188 0.778 0.784
Sb 0.644 0.823 0.429
Sb 0.325 0.247 0.069
Sb 0.902 0.238 0.277
Sb 0.132 0.857 0.223
The shared sites:
1 0.038 0.613 0.842
2 0.834 0.663 0.558
3 0.450 0.709 0.937
4 0.212 0.614 0.657
5 0.621 0.598 0.770
6 0.900 0.297 0.661
7 0.764 0.305 0.874
8 0.332 0.291 0.752
9 0.175 0.378 0.968
10 0.514 0.334 0.551
11 0.551 0.024 0.666
12 0.047 0.694 0.332
13 0.804 0.630 0.026
14 0.446 0.657 0.453
15 0.211 0.681 0.139
16 0.636 0.716 0.257
17 0.950 0.395 0.164
18 0.759 0.375 0.338
19 0.341 0.372 0.229
20 0.119 0.368 0.422
21 0.531 0.411 0.061
22 0.379 0.990 0.344

Each line gives the elements on the shared sites in that order, the space group before relaxing if it isn't P1, the number of arrangements that symmetry makes the same as this one, the relaxed volume in Å³/atom, and the energy in meV per atom above the lowest state of Mg5Sb4S2O9 that the search found. These are the 100 lowest of the 682, in no order.

O O O O O O O S O O S O O O O O S O O O O S, ×1, 16.32, +22.6
S O S O O O O O O O S O O O O O O O O O O S, ×1, 16.35, +23.8
O O O O O S O O O O O O O O O S S O O O O S, ×1, 16.38, +19.3
O S O O O S O O O O S O O O O O O O O O S O, ×1, 16.16, +14.8, left the framework
O O S O O S O O O O O S O O O O O O S O O O, ×1, 17.15, +26.1
O O O O O S O O O O O S O O O S O O O O O S, ×1, 16.64, +27.8
O O O O O O O S O O S S O O O O O O O O O S, ×1, 16.66, +17.3
O O O O O O O O O O S S O O O O O O S O O S, ×1, 16.71, +26.6, left the framework
O O S O O O O O O O S O O O O O O O O O S S, ×1, 16.36, +24.4, left the framework
O O S O O S O O O O O O O O O O O O O O S S, ×1, 16.48, +26.4, left the framework
O O O O O O O O O O S S O O O S O O O O O S, ×1, 16.52, +27.9
O O S O O O O O O O S O O O O O O O O S O S, ×1, 16.07, +30.2
O O O O O S O S O O O S O O O O O O O O O S, ×1, 16.84, +30.4
O O O O O S O O O O O S O O O O O O S O O S, ×1, 17.16, +27.6
O O O O S S O O O O S O O O O O O O O O O S, ×1, 16.76, +24.8, left the framework
S O S O O S O O O O O O O O O O O O O O O S, ×1, 16.60, +26.4
O O O O O O O O O O S O O O O S S O O O O S, ×1, 16.16, +15.8
O S S O O S O O O O O S O O O O O O O O O O, ×1, 16.66, +32.3
O O O S O S O O O O S O O O O O O O O O O S, ×1, 17.11, +27.1, left the framework
O S O O O O O O O O S O O O O O S O O O O S, ×1, 16.10, +22.9, left the framework
S O O O O O O O O O O S O O O O O O O O S S, ×1, 16.49, +23.6, left the framework
O O S O O S O O O O S S O O O O O O O O O O, ×1, 16.72, +26.5
O S S O O S O O O O O O O O O O S O O O O O, ×1, 16.46, +27.3
O O S O O S O O O O S O O O O O S O O O O O, ×1, 16.33, +26.1
O S O O O O O O O O S S O O O O O O O O O S, ×1, 16.12, +19.0
O S O O O S O O O O O S O O O O O O O O O S, ×1, 16.30, +21.0
O O O O O S O O S O O S O O O O O O O O O S, ×1, 16.65, +31.3, left the framework
O S S O O O O O O O S O O O O O S O O O O O, ×1, 16.13, +24.1
O O O O O S O O O O S S O O O O O O O O O S, ×1, 16.50, +7.3
O O O O O S O O O O S O O O S O O O O O O S, ×1, 17.29, +27.7
O S O O O S O O O O O O O O O O S O O O O S, ×1, 16.16, +23.3
O O O O O O O S O O O O O O O S S O O O O S, ×1, 16.39, +24.6
O O O O O S O O O O S O O O O O S O O O O S, ×1, 16.23, +13.6
O S S O O O O O O O S S O O O O O O O O O O, ×1, 15.99, +26.3
O O O O S S O O O O O S O O O O O O O O O S, ×1, 16.79, +25.2, left the framework
O O O O O S O O O O O S S O O O O O O O O S, ×1, 16.97, +30.3, left the framework
O O S O O S O O O O S O O O O S O O O O O O, ×1, 16.64, +31.8
O S O O O O O O O O S S O O O O O O O O S O, ×1, 16.30, +31.6, left the framework
O O S O O O O O O O O S O O O O O O O S O S, ×1, 16.12, +19.6
O O O O O S O S O O S O O O O O O O O O O S, ×1, 16.59, +25.9
O O O O O S O O O O S O O O O O O O S O O S, ×1, 17.02, +27.4
S O S O O O O O O O O O O O O O S O O O O S, ×1, 16.13, +27.2, left the framework
O O O O O S O O O O S O O O O S O O O O O S, ×1, 16.53, +12.1
O S O O O S O O O O O O O O O O S O O O S O, ×1, 16.09, +31.2, left the framework
O S O O O O O S O O S O O O O O O O O O O S, ×1, 16.53, +29.0
O O S O O O O O O O O S O O O O O O O O S S, ×1, 16.66, +25.0, left the framework
S O S O O O O O O O O S O O O O O O O O O S, ×1, 16.30, +16.9
O O O O S O O O O O S S O O O O O O O O O S, ×1, 16.75, +32.4, left the framework
O O O O O S O O O O O S O O O O S O O O O S, ×1, 16.41, +23.9
O O O O O S O O S O S O O O O O O O O O O S, ×1, 16.51, +32.0
O S O O O S O O O O S O O O O O O O O O O S, ×1, 16.11, +12.5
O O O O O O O S O O S O O O O S O O O O O S, ×1, 16.58, +25.0
O O O O O O O O O S S S O O O O O O O O O S, ×1, 16.81, +21.8, left the framework
O O S O O O O O O O O S O O O O O S O O O S, ×1, 17.02, +28.6
O O O O O O O O O O S S O O O O S O O O O S, ×1, 16.18, +21.5
O S S O O S O O O O S O O O O O O O O O O O, ×1, 16.32, +21.0
O S O O O S O O S O S O O O O O O O O O O O, ×1, 16.41, +30.1
O O S O O O O O O O O S O O O O S O O O O S, ×1, 16.14, +20.5
O S S O O O O O O O S O O O O O O O O O O S, ×1, 15.99, +26.3
O O S O O S O O O O S O O O O O O O O O O S, ×1, 16.66, +11.7
S O O O O O O O O O O O O O O S S O O O O S, ×1, 16.31, +26.5
O O S O O O O S O O O O O O O S O O O O O S, ×1, 16.67, +26.7
O S S O O S O O O O O O O O O O O O O O O S, ×1, 16.42, +27.6
O O S O O S O O S O O O O O O O O O O O O S, ×1, 16.42, +31.6
O O O O O O O O O O S O O O O O S O O O S S, ×1, 15.85, +31.8, left the framework
S O O O O O O O O O S S O O O O O O O O O S, ×1, 16.41, +17.7
O S O O O S O O O O S O O O O O O O S O O O, ×1, 16.82, +29.0
O O O O O O O O O O S O O O S O O O O O S S, ×1, 16.48, +29.2, left the framework
O O O O O O O O O O S S O O O O O O O O S S, ×1, 16.40, +20.4, left the framework
O O S O O O O S O O S O O O O O O O O O O S, ×1, 16.55, +20.0
O O O O O S O O O O O S O O O O O O O S O S, ×1, 16.36, +28.5
O O S O O O O O O O S O O O O S O O O O O S, ×1, 16.52, +24.0
O O S O O S O S O O O O O O O O O O O O O S, ×1, 16.70, +31.0
O O O O O O O O O O S S O O O O O O O S O S, ×1, 16.21, +27.6
S O O O O S O O O O O O O O O O S O O O O S, ×1, 16.34, +27.6
O O S O O S O O O O O O O O O O O O S O O S, ×1, 16.83, +30.1
O O O O O S O O O O O S O O O O O O O O S S, ×1, 16.68, +17.1, left the framework
O S O O O O O O O O O S O O O O O O O S O S, ×1, 16.20, +28.8
S O O O O S O O O O O S O O O O O O O O O S, ×1, 16.57, +17.4
O S O O O S O O O S S O O O O O O O O O O O, ×1, 16.61, +28.8
O O S O O S O O O O O O O O O O S O O O O S, ×1, 16.12, +15.6
S O O O O O O O O O S O O O O S O O O O O S, ×1, 16.57, +30.6
O O S O O O O O O S S O O O O O O O O O O S, ×1, 17.48, +27.5, left the framework
O O S O O S O O O O O S O O O O O O O O O S, ×1, 16.71, +16.3
O O S O O O O O O O S S O O O O O O O O O S, ×1, 16.22, +10.7
O S O O O S O O O O S O O O O O S O O O O O, ×1, 16.21, +15.8
O S S O O O O O O O O O O O O O S O O O O S, ×1, 16.19, +30.8
O S O O O S O O O O S S O O O O O O O O O O, ×1, 16.19, +16.2
O O S O O O O O O O S O O O O O S O O O O S, ×1, 16.02, +13.1
S O O O O S O O O O O O O O O S O O O O O S, ×1, 16.75, +27.7
O O S O O O O O O O O O O O O S S O O O O S, ×1, 16.28, +21.5
S O O O O S O O O O S O O O O O O O O O O S, ×1, 16.68, +24.0
O S O O O S O O O O O O O O O O O O O O S S, ×1, 16.42, +24.6, left the framework
O S O O O S O O O O O O O O O S S O O O O O, ×1, 16.30, +23.8
O O O O O S O O O O S O O O O O O O O O S S, ×1, 16.16, +12.7, left the framework
O S O O O O O O O O S O O O O O O O O O S S, ×1, 16.00, +28.7, left the framework
S O O O O O O O O O O S O O O O S O O O O S, ×1, 16.27, +25.6
O O O O O S O O O O S O O O O O O O O S O S, ×1, 16.53, +30.7
O O S O O O O O O O O S O O O O O O S O O S, ×1, 16.76, +26.4, left the framework
O O S O O O O S O O O O O O O O S O O O O S, ×1, 16.36, +24.0

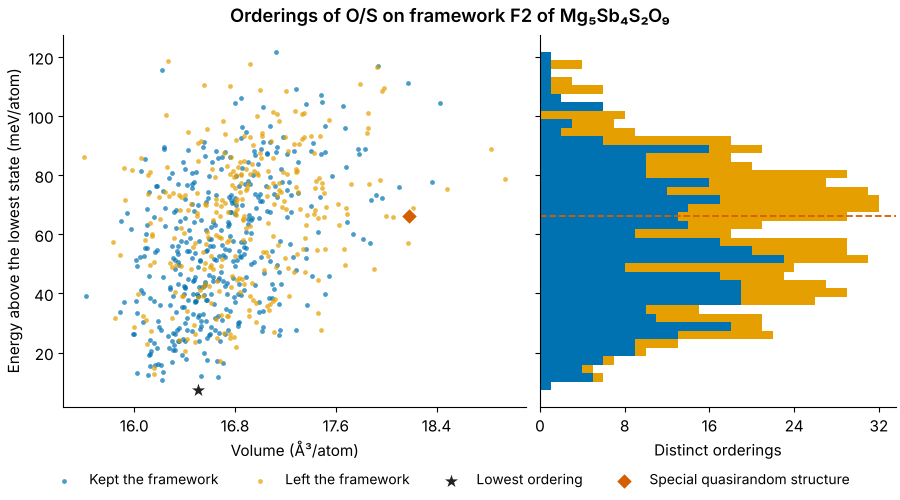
A sample of 682 orderings of O/S in the 40-atom cell of framework F2, weighted towards low energies, lies from +7.3 to +121.9 meV/atom once relaxed. The special quasirandom structure lies at +66.1. In 289 the atoms left the framework.
